# Thermal expansion and heat capacity: Cs5NaSb2O8, polymorph F1

The nominal charges in Cs5NaSb2O8 are Cs +1, Na +1, Sb +5 and O -2.

The phonons here are calculated in the learned interatomic potential that was used for the structure search.

A harmonic crystal doesn't expand. A real one does because its frequencies change with strain, so that straining it can lower the phonons' free energy at the cost of some elastic energy. Two routes are taken. The first expands to first order about the static structure, which gives every direction. The second finds the least of the free energy over several volumes, which also gives the bulk modulus against temperature, but it keeps the static shape of the cell at each volume. Neither includes the change of frequency that the phonons' own amplitudes bring.

Polymorph F1's values are those of ordering F1-1 (P-1, 32 atoms) alone. It stands for 100% of the weight at 300 K, which is its own and that of any other orderings that weren't calculated and are assigned to it. It is periodic, so disorder among the sites isn't included.

## Polymorph F1

The ordering (P-1, 32 atoms) was taken from DFT and relaxed again in the learned potential, since phonons need a structure at rest in the forces that are used. Its volume went from 22.348 to 22.278 Å³ per atom, a change of −0.3%, and the furthest that an atom moved within the cell was 0.193 Å. The conventional cell is then a = 8.776, b = 8.776 and c = 9.259 Å, with α = 90.9°, β = 90.9° and γ = 90.4°.

The force constants come from moving each of the 32 atoms of the primitive cell by ±0.02 Å along three axes, in a supercell of 256 atoms whose shortest repeat is 18.5 Å. On a mesh of 8×8×8 wave vectors, which avoids Γ, the frequencies reach 23.20 THz and average 7.15 THz. As interpolated, the lowest is imaginary, at 0.16i THz, and the 0.02% of the modes that are imaginary or under 0.1 THz are left out of every sum.

The softest interpolated modes were calculated again in supercells that hold their wave vectors, which are given in the conventional cell's reciprocal axes.

| q | Atoms in the supercell | Lowest mode as interpolated (THz) | Calculated directly (THz) |
| --- | --- | --- | --- |
| (−1/10, −1/10, −1/10) | 320 | 0.19i | 0.29 |
| (1/8, −1/8, 0) | 256 | 0.19i | 0.22 |

The mesh's modes are spread as follows, per atom of the crystal. Each mode is divided among the elements by their shares of its kinetic energy.

| Frequency (THz) | All | O | Na | Sb | Cs |
| --- | --- | --- | --- | --- | --- |
| 0.00 to 0.77 | 0.0341 | 0.0047 | 0.0007 | 0.0062 | 0.0224 |
| 0.77 to 1.55 | 0.4001 | 0.0421 | 0.0041 | 0.0339 | 0.3201 |
| 1.55 to 2.32 | 0.5103 | 0.0747 | 0.0047 | 0.0495 | 0.3814 |
| 2.32 to 3.09 | 0.3539 | 0.1241 | 0.0090 | 0.0713 | 0.1496 |
| 3.09 to 3.87 | 0.3124 | 0.1825 | 0.0043 | 0.0729 | 0.0527 |
| 3.87 to 4.64 | 0.0764 | 0.0547 | 0.0009 | 0.0145 | 0.0063 |
| 5.41 to 6.19 | 0.0625 | 0.0060 | 0.0536 | 0.0015 | 0.0014 |
| 6.19 to 6.96 | 0.1261 | 0.0449 | 0.0753 | 0.0050 | 0.0009 |
| 6.96 to 7.74 | 0.1195 | 0.1142 | 0.0021 | 0.0029 | 0.0003 |
| 7.74 to 8.51 | 0.1917 | 0.1541 | 0.0173 | 0.0196 | 0.0006 |
| 8.51 to 9.28 | 0.1737 | 0.1373 | 0.0066 | 0.0290 | 0.0008 |
| 9.28 to 10.06 | 0.0920 | 0.0751 | 0.0047 | 0.0118 | 0.0005 |
| 10.06 to 10.83 | 0.0470 | 0.0376 | 0.0036 | 0.0056 | 0.0002 |
| 20.89 to 21.66 | 0.0474 | 0.0408 | 0.0000 | 0.0066 | 0.0000 |
| 21.66 to 22.43 | 0.3376 | 0.3041 | 0.0003 | 0.0332 | 0.0000 |
| 22.43 to 23.21 | 0.1150 | 0.1032 | 0.0002 | 0.0116 | 0.0000 |

### Heat capacity and entropy

With x = hν/kT, a mode adds k·x²eˣ/(eˣ − 1)² to the heat capacity, k[x/(eˣ − 1) − ln(1 − e⁻ˣ)] to the entropy, and hν/2 + kT ln(1 − e⁻ˣ) to the free energy. These are averaged over the mesh, and given per atom. The mean square frequency is 103.23 THz², which corresponds to a Debye temperature of (h/k)·√(5⟨ν²⟩/3) = 630 K.

| T (K) | Free energy (meV) | Energy (meV) | Entropy (k) | Cv (k) | Cv (J/(g K)) |
| --- | --- | --- | --- | --- | --- |
| 0 | 44.35 | 44.35 | 0.0000 | 0.0000 | 0.0000 |
| 30 | 44.06 | 45.01 | 0.3688 | 0.7058 | 0.0887 |
| 40 | 43.64 | 45.74 | 0.6098 | 0.9704 | 0.1219 |
| 50 | 43.01 | 46.67 | 0.8491 | 1.1744 | 0.1475 |
| 75 | 40.57 | 49.62 | 1.3991 | 1.5375 | 0.1931 |
| 100 | 37.03 | 53.21 | 1.8778 | 1.7883 | 0.2246 |
| 125 | 32.52 | 57.27 | 2.2974 | 1.9703 | 0.2475 |
| 150 | 27.17 | 61.67 | 2.6693 | 2.1081 | 0.2648 |
| 200 | 14.25 | 71.21 | 3.3052 | 2.3099 | 0.2902 |
| 250 | −1.17 | 81.50 | 3.8371 | 2.4558 | 0.3085 |
| 300 | −18.71 | 92.33 | 4.2950 | 2.5655 | 0.3223 |
| 350 | −38.10 | 103.57 | 4.6970 | 2.6486 | 0.3327 |
| 400 | −59.12 | 115.12 | 5.0550 | 2.7121 | 0.3407 |
| 450 | −81.61 | 126.92 | 5.3774 | 2.7610 | 0.3468 |
| 500 | −105.42 | 138.90 | 5.6703 | 2.7990 | 0.3516 |
| 600 | −156.56 | 163.27 | 6.1858 | 2.8531 | 0.3584 |
| 700 | −211.82 | 188.02 | 6.6285 | 2.8885 | 0.3628 |
| 800 | −270.64 | 213.02 | 7.0159 | 2.9127 | 0.3659 |
| 900 | −332.61 | 238.20 | 7.3600 | 2.9299 | 0.3680 |
| 1000 | −397.39 | 263.50 | 7.6693 | 2.9425 | 0.3696 |

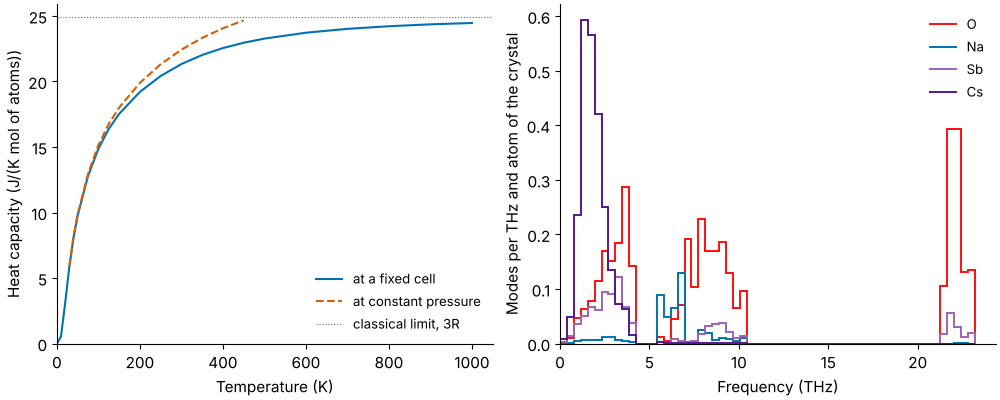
The lattice's heat capacity in F1 (left), and the density of the phonons from which it comes, divided among the elements by their shares of each mode's kinetic energy (right). The curve at constant pressure ends before the strain from warming passes 1.7% in the mean or 3% in one direction.

### Stiffness

The cell was strained by ±0.6% in each of the six Voigt directions, with shears as engineering strains, and its atoms were relaxed each time. x, y and z are the Cartesian axes in which the conventional cell's unit vectors are a = (1.000, −0.002, −0.007), b = (−0.004, 1.000, 0.003), c = (−0.009, −0.019, 1.000). Stresses are in GPa, and positive in tension.

| Strain | xx | yy | zz | yz | xz | xy | Energy (meV/atom) | Largest shift (Å) |
| --- | --- | --- | --- | --- | --- | --- | --- | --- |
| +xx | 0.265 | 0.136 | 0.162 | −0.004 | 0.004 | −0.001 | 0.112 | 0.019 |
| −xx | −0.282 | −0.139 | −0.168 | 0.006 | −0.007 | 0.001 | 0.116 | 0.019 |
| +yy | 0.136 | 0.266 | 0.162 | 0.004 | −0.004 | 0.000 | 0.112 | 0.019 |
| −yy | −0.139 | −0.281 | −0.168 | −0.008 | 0.006 | 0.001 | 0.116 | 0.019 |
| +zz | 0.162 | 0.162 | 0.295 | −0.007 | −0.007 | −0.003 | 0.124 | 0.011 |
| −zz | −0.168 | −0.169 | −0.315 | 0.010 | 0.009 | 0.005 | 0.130 | 0.013 |
| +yz | −0.006 | 0.006 | −0.009 | 0.035 | 0.026 | −0.022 | 0.016 | 0.059 |
| −yz | 0.004 | −0.006 | 0.008 | −0.053 | −0.027 | 0.011 | 0.021 | 0.050 |
| +xz | 0.006 | −0.006 | −0.008 | 0.026 | 0.034 | −0.022 | 0.016 | 0.059 |
| −xz | −0.006 | 0.004 | 0.008 | −0.027 | −0.053 | 0.011 | 0.021 | 0.050 |
| +xy | −0.001 | 0.000 | −0.005 | −0.016 | −0.015 | 0.092 | 0.038 | 0.021 |
| −xy | 0.001 | 0.001 | 0.004 | 0.016 | 0.015 | −0.091 | 0.038 | 0.021 |

Each column of the stiffness is the difference between two such stresses over 0.012. So C₁₁ = (0.265 − (−0.282))/0.012 = 45.6 GPa. Making the matrix symmetric and giving it the relaxed structure's symmetry changes no entry by more than 0.1 GPa.

| C (GPa) | xx | yy | zz | yz | xz | xy |
| --- | --- | --- | --- | --- | --- | --- |
| xx | 45.6 | 23.0 | 27.5 | −0.8 | 1.0 | −0.2 |
| yy | 23.0 | 45.6 | 27.5 | 1.0 | −0.9 | −0.1 |
| zz | 27.5 | 27.5 | 50.9 | −1.5 | −1.3 | −0.7 |
| yz | −0.8 | 1.0 | −1.5 | 7.3 | 4.4 | −2.7 |
| xz | 1.0 | −0.9 | −1.3 | 4.4 | 7.2 | −2.6 |
| xy | −0.2 | −0.1 | −0.7 | −2.7 | −2.6 | 15.2 |

Its least eigenvalue is 2.7 GPa, so it resists every strain. Its inverse is the compliance S, and one over the sum of S's upper left nine entries is the static bulk modulus under even pressure, 32.7 GPa.

### Grüneisen parameters

The force constants were calculated again in each of the twelve strained cells. A mode with eigenvector e and angular frequency ω then has γᵢ = −⟨e|∂D/∂εᵢ|e⟩/(2ω²) = −∂ln ω/∂εᵢ, where D is the dynamical matrix, and its volume parameter is the mean of γ along x, y and z. The optical modes at Γ are these. Each tensor is given the relaxed structure's symmetry, since a supercell can have less. Modes within 0.005 THz share their mean. No separate long-range electric term is added to the phonons, so the splitting of longitudinal from transverse optical modes is missing at Γ and rough near it.

| Mode | THz | Mostly | γ xx | γ yy | γ zz | γ volume |
| --- | --- | --- | --- | --- | --- | --- |
| 4 | 0.75 | Cs 61% | 2.30 | 2.28 | −2.26 | 0.77 |
| 5 | 0.95 | Cs 61% | 5.83 | 5.90 | 4.82 | 5.51 |
| 6 | 0.96 | Cs 75% | 1.52 | 1.37 | 0.64 | 1.18 |
| 7 | 1.10 | Cs 65% | 7.54 | 7.55 | 0.05 | 5.05 |
| 8 | 1.31 | Cs 74% | 3.64 | 3.66 | 4.82 | 4.04 |
| 9 | 1.31 | Cs 71% | 3.64 | 3.66 | 4.82 | 4.04 |
| 10 | 1.33 | Cs 90% | 4.03 | 4.07 | 4.28 | 4.13 |
| 11 | 1.44 | Cs 91% | 2.10 | 2.10 | 4.57 | 2.92 |
| 12 | 1.47 | Cs 73% | 1.60 | 1.57 | 3.64 | 2.27 |
| 13 | 1.48 | Cs 87% | 3.02 | 3.02 | 1.41 | 2.48 |
| 14 | 1.49 | Cs 87% | 2.11 | 2.10 | 4.59 | 2.93 |
| 15 | 1.53 | Cs 89% | 4.12 | 4.11 | 3.14 | 3.79 |
| 16 | 1.55 | Cs 85% | 2.99 | 2.96 | 2.25 | 2.73 |
| 17 | 1.59 | Cs 50% | 2.34 | 2.33 | 0.89 | 1.85 |
| 18 | 1.74 | Cs 91% | 2.34 | 2.33 | 1.49 | 2.06 |
| 19 | 1.79 | Cs 80% | 1.15 | 1.15 | 1.25 | 1.18 |
| 20 | 1.81 | Cs 71% | 1.48 | 1.48 | 1.56 | 1.51 |
| 21 | 1.81 | Cs 88% | 1.48 | 1.48 | 1.56 | 1.51 |
| 22 | 1.87 | Cs 83% | 1.15 | 1.15 | 1.29 | 1.20 |
| 23 | 1.92 | Cs 90% | 1.11 | 1.09 | 2.10 | 1.43 |
| 24 | 1.97 | Cs 79% | 1.47 | 1.49 | 6.17 | 3.04 |
| 25 | 1.98 | Cs 92% | 2.77 | 2.76 | 1.02 | 2.18 |
| 26 | 2.06 | Cs 70% | 1.23 | 1.23 | 1.86 | 1.44 |
| 27 | 2.07 | Cs 68% | 1.21 | 1.20 | 2.93 | 1.78 |
| 28 | 2.13 | Cs 78% | 2.08 | 2.07 | 3.04 | 2.40 |
| 29 | 2.16 | Cs 84% | 2.36 | 2.35 | 1.98 | 2.23 |
| 30 | 2.23 | Cs 43% | 2.89 | 2.90 | 6.05 | 3.95 |
| 31 | 2.29 | Cs 55% | 3.29 | 3.27 | 7.16 | 4.57 |
| 32 | 2.36 | Cs 64% | 2.62 | 2.60 | 6.99 | 4.07 |
| 33 | 2.39 | Cs 54% | 2.92 | 2.91 | 1.48 | 2.43 |
| 34 | 2.40 | Cs 59% | 2.49 | 2.48 | 2.35 | 2.44 |
| 35 | 2.57 | O 50% | 2.52 | 2.50 | 1.44 | 2.16 |
| 36 | 2.61 | Cs 40% | 1.87 | 1.87 | 3.22 | 2.32 |
| 37 | 2.71 | Sb 43% | 2.02 | 2.02 | 1.53 | 1.86 |
| 38 | 2.76 | Cs 41% | 1.85 | 1.85 | 1.77 | 1.82 |
| 39 | 2.76 | Cs 74% | 1.85 | 1.85 | 1.77 | 1.82 |
| 40 | 2.78 | O 40% | 2.65 | 2.63 | 1.72 | 2.33 |
| 41 | 2.87 | Sb 41% | 1.80 | 1.80 | 2.00 | 1.87 |
| 42 | 2.92 | O 53% | 2.09 | 2.08 | 1.99 | 2.05 |
| 43 | 3.00 | O 61% | 2.40 | 2.38 | 2.64 | 2.47 |
| 44 | 3.08 | Sb 44% | 1.79 | 1.79 | 2.36 | 1.98 |
| 45 | 3.31 | O 56% | 1.77 | 1.77 | 2.37 | 1.97 |
| 46 | 3.36 | O 55% | 1.32 | 1.33 | 1.94 | 1.53 |
| 47 | 3.47 | O 72% | 1.45 | 1.42 | 2.63 | 1.83 |
| 48 | 3.56 | Sb 60% | 1.51 | 1.51 | 1.45 | 1.49 |
| 49 | 3.60 | O 46% | 1.65 | 1.65 | 3.25 | 2.19 |
| 50 | 3.60 | O 73% | 1.65 | 1.65 | 3.25 | 2.19 |
| 51 | 3.70 | O 74% | 1.40 | 1.39 | 3.07 | 1.95 |
| 52 | 3.83 | O 91% | 1.84 | 1.82 | 2.42 | 2.03 |
| 53 | 3.90 | O 89% | 1.09 | 1.07 | 2.73 | 1.63 |
| 54 | 4.21 | O 68% | 1.37 | 1.38 | 2.04 | 1.60 |
| 55 | 5.41 | Na 83% | 1.78 | 1.78 | −0.10 | 1.15 |
| 56 | 5.93 | Na 87% | 1.68 | 1.69 | 0.29 | 1.22 |
| 57 | 6.42 | Na 51% | 0.76 | 0.76 | 1.04 | 0.85 |
| 58 | 6.48 | Na 51% | 0.74 | 0.74 | 1.04 | 0.84 |
| 59 | 6.61 | Na 64% | 1.45 | 1.47 | 1.19 | 1.37 |
| 60 | 6.69 | Na 66% | 1.60 | 1.59 | 1.29 | 1.49 |
| 61 | 6.94 | O 99% | 0.54 | 0.53 | 0.41 | 0.49 |
| 62 | 7.15 | O 97% | 0.47 | 0.47 | 0.43 | 0.45 |
| 63 | 7.17 | O 98% | 0.47 | 0.46 | 0.34 | 0.42 |
| 64 | 7.91 | O 70% | 0.80 | 0.80 | 0.82 | 0.81 |
| 65 | 7.95 | O 67% | 0.72 | 0.73 | 0.79 | 0.75 |
| 66 | 8.06 | O 97% | 0.33 | 0.33 | 0.69 | 0.45 |
| 67 | 8.19 | O 75% | 0.15 | 0.14 | −0.12 | 0.05 |
| 68 | 8.24 | O 98% | 0.23 | 0.23 | 0.87 | 0.45 |
| 69 | 8.30 | O 82% | 0.55 | 0.55 | 0.51 | 0.54 |
| 70 | 8.38 | O 67% | 0.36 | 0.36 | 0.25 | 0.32 |
| 71 | 8.54 | O 78% | 0.35 | 0.34 | 0.48 | 0.39 |
| 72 | 8.55 | O 77% | 0.00 | 0.00 | 0.49 | 0.17 |
| 73 | 8.65 | O 85% | 0.08 | 0.08 | 0.77 | 0.31 |
| 74 | 8.92 | O 76% | 0.39 | 0.39 | 0.60 | 0.46 |
| 75 | 8.97 | O 74% | 0.10 | 0.11 | 0.39 | 0.20 |
| 76 | 9.24 | O 62% | 0.60 | 0.60 | 0.46 | 0.55 |
| 77 | 9.35 | O 71% | 0.46 | 0.46 | 0.59 | 0.50 |
| 78 | 9.44 | O 86% | 0.28 | 0.28 | 0.32 | 0.29 |
| 79 | 9.85 | O 84% | 0.26 | 0.25 | 0.76 | 0.42 |
| 80 | 10.22 | O 86% | 0.43 | 0.43 | 0.36 | 0.41 |
| 81 | 21.57 | O 86% | 0.45 | 0.45 | 0.19 | 0.37 |
| 82 | 21.70 | O 86% | 0.42 | 0.42 | 0.29 | 0.37 |
| 83 | 21.78 | O 87% | 0.45 | 0.45 | 0.24 | 0.38 |
| 84 | 21.85 | O 87% | 0.41 | 0.41 | 0.33 | 0.38 |
| 85 | 21.89 | O 85% | 0.42 | 0.42 | 0.24 | 0.36 |
| 86 | 21.93 | O 87% | 0.39 | 0.40 | 0.33 | 0.37 |
| 87 | 21.96 | O 88% | 0.43 | 0.43 | 0.25 | 0.37 |
| 88 | 21.98 | O 89% | 0.42 | 0.42 | 0.29 | 0.38 |
| 89 | 22.00 | O 91% | 0.39 | 0.40 | 0.27 | 0.35 |
| 90 | 22.06 | O 94% | 0.40 | 0.40 | 0.30 | 0.37 |
| 91 | 22.17 | O 87% | 0.39 | 0.39 | 0.45 | 0.41 |
| 92 | 22.35 | O 96% | 0.38 | 0.38 | 0.39 | 0.38 |
| 93 | 22.37 | O 96% | 0.38 | 0.38 | 0.43 | 0.39 |
| 94 | 22.41 | O 97% | 0.38 | 0.38 | 0.45 | 0.41 |
| 95 | 22.79 | O 91% | 0.36 | 0.37 | 0.47 | 0.40 |
| 96 | 22.89 | O 88% | 0.37 | 0.37 | 0.39 | 0.38 |

Over the whole mesh, with the branches numbered by frequency at each wave vector:

| Branch | Range (THz) | Mean γ | Its standard deviation | Heat capacity at 300 K (k) | Mostly |
| --- | --- | --- | --- | --- | --- |
| 1 | 0.16i to 0.90 | 3.92 | 2.89 | 0.976 | Cs 69% |
| 2 | 0.14 to 1.06 | 2.83 | 0.97 | 0.999 | Cs 68% |
| 3 | 0.35 to 1.12 | 3.15 | 0.88 | 0.998 | Cs 71% |
| 4 | 0.77 to 1.18 | 3.06 | 0.74 | 0.998 | Cs 74% |
| 5 | 0.96 to 1.22 | 3.17 | 0.69 | 0.997 | Cs 76% |
| 6 | 0.98 to 1.27 | 2.99 | 0.65 | 0.997 | Cs 78% |
| 7 | 1.11 to 1.39 | 3.17 | 0.56 | 0.997 | Cs 81% |
| 8 | 1.17 to 1.40 | 3.13 | 0.55 | 0.996 | Cs 82% |
| 9 | 1.26 to 1.42 | 3.14 | 0.53 | 0.996 | Cs 83% |
| 10 | 1.33 to 1.46 | 3.12 | 0.60 | 0.996 | Cs 84% |
| 11 | 1.35 to 1.49 | 2.82 | 0.42 | 0.996 | Cs 84% |
| 12 | 1.38 to 1.52 | 2.88 | 0.47 | 0.995 | Cs 86% |
| 13 | 1.42 to 1.55 | 2.75 | 0.40 | 0.995 | Cs 85% |
| 14 | 1.45 to 1.60 | 2.70 | 0.40 | 0.995 | Cs 84% |
| 15 | 1.49 to 1.63 | 2.58 | 0.34 | 0.995 | Cs 83% |
| 16 | 1.53 to 1.68 | 2.44 | 0.32 | 0.994 | Cs 81% |
| 17 | 1.56 to 1.71 | 2.33 | 0.42 | 0.994 | Cs 78% |
| 18 | 1.59 to 1.76 | 2.25 | 0.41 | 0.994 | Cs 76% |
| 19 | 1.65 to 1.80 | 2.16 | 0.38 | 0.994 | Cs 78% |
| 20 | 1.70 to 1.83 | 2.13 | 0.37 | 0.993 | Cs 78% |
| 21 | 1.72 to 1.90 | 2.13 | 0.37 | 0.993 | Cs 78% |
| 22 | 1.75 to 1.93 | 2.13 | 0.35 | 0.993 | Cs 78% |
| 23 | 1.86 to 1.98 | 2.16 | 0.35 | 0.992 | Cs 80% |
| 24 | 1.90 to 2.04 | 2.14 | 0.35 | 0.992 | Cs 79% |
| 25 | 1.95 to 2.07 | 2.32 | 0.34 | 0.991 | Cs 78% |
| 26 | 2.00 to 2.16 | 2.41 | 0.38 | 0.991 | Cs 75% |
| 27 | 2.04 to 2.21 | 2.47 | 0.39 | 0.990 | Cs 71% |
| 28 | 2.10 to 2.25 | 2.41 | 0.31 | 0.990 | Cs 68% |
| 29 | 2.12 to 2.28 | 2.58 | 0.47 | 0.990 | Cs 63% |
| 30 | 2.20 to 2.37 | 2.63 | 0.49 | 0.989 | Cs 57% |
| 31 | 2.28 to 2.41 | 2.68 | 0.50 | 0.988 | Cs 53% |
| 32 | 2.33 to 2.45 | 2.68 | 0.41 | 0.988 | Cs 48% |
| 33 | 2.37 to 2.50 | 2.55 | 0.34 | 0.987 | Cs 48% |
| 34 | 2.41 to 2.60 | 2.31 | 0.25 | 0.987 | Cs 47% |
| 35 | 2.47 to 2.64 | 2.29 | 0.24 | 0.986 | Cs 51% |
| 36 | 2.55 to 2.71 | 2.36 | 0.28 | 0.985 | Cs 45% |
| 37 | 2.58 to 2.80 | 2.12 | 0.28 | 0.985 | Cs 45% |
| 38 | 2.63 to 2.84 | 2.10 | 0.26 | 0.984 | Cs 44% |
| 39 | 2.70 to 2.93 | 1.99 | 0.21 | 0.983 | Cs 41% |
| 40 | 2.77 to 2.95 | 2.05 | 0.24 | 0.983 | O 41% |
| 41 | 2.86 to 3.16 | 1.90 | 0.20 | 0.981 | O 39% |
| 42 | 2.94 to 3.22 | 1.81 | 0.24 | 0.980 | O 43% |
| 43 | 2.98 to 3.31 | 1.78 | 0.17 | 0.979 | O 41% |
| 44 | 3.10 to 3.36 | 1.73 | 0.20 | 0.978 | O 42% |
| 45 | 3.24 to 3.42 | 1.83 | 0.20 | 0.977 | O 54% |
| 46 | 3.32 to 3.51 | 1.81 | 0.17 | 0.976 | O 55% |
| 47 | 3.42 to 3.56 | 1.81 | 0.22 | 0.974 | O 58% |
| 48 | 3.47 to 3.60 | 1.83 | 0.19 | 0.974 | O 57% |
| 49 | 3.54 to 3.71 | 1.91 | 0.14 | 0.973 | O 65% |
| 50 | 3.63 to 3.74 | 1.88 | 0.10 | 0.972 | O 75% |
| 51 | 3.70 to 3.88 | 1.88 | 0.11 | 0.970 | O 78% |
| 52 | 3.75 to 3.97 | 1.84 | 0.07 | 0.969 | O 75% |
| 53 | 3.83 to 4.05 | 1.68 | 0.07 | 0.967 | O 72% |
| 54 | 4.08 to 4.22 | 1.72 | 0.10 | 0.964 | O 70% |
| 55 | 5.42 to 5.78 | 1.12 | 0.04 | 0.937 | Na 84% |
| 56 | 5.70 to 5.92 | 1.14 | 0.03 | 0.930 | Na 87% |
| 57 | 6.42 to 6.57 | 0.93 | 0.02 | 0.915 | Na 55% |
| 58 | 6.48 to 6.65 | 0.94 | 0.09 | 0.913 | Na 55% |
| 59 | 6.60 to 6.79 | 1.35 | 0.11 | 0.910 | Na 63% |
| 60 | 6.67 to 6.89 | 1.49 | 0.04 | 0.907 | Na 67% |
| 61 | 6.95 to 7.21 | 0.47 | 0.03 | 0.900 | O 97% |
| 62 | 7.08 to 7.30 | 0.46 | 0.03 | 0.897 | O 97% |
| 63 | 7.17 to 7.51 | 0.47 | 0.06 | 0.892 | O 95% |
| 64 | 7.40 to 7.91 | 0.51 | 0.09 | 0.885 | O 91% |
| 65 | 7.71 to 7.96 | 0.53 | 0.10 | 0.880 | O 90% |
| 66 | 7.74 to 8.07 | 0.53 | 0.13 | 0.877 | O 87% |
| 67 | 7.98 to 8.16 | 0.64 | 0.20 | 0.872 | O 77% |
| 68 | 8.07 to 8.23 | 0.67 | 0.22 | 0.870 | O 75% |
| 69 | 8.08 to 8.41 | 0.36 | 0.19 | 0.866 | O 76% |
| 70 | 8.24 to 8.52 | 0.25 | 0.07 | 0.862 | O 77% |
| 71 | 8.51 to 8.76 | 0.24 | 0.05 | 0.855 | O 79% |
| 72 | 8.60 to 8.91 | 0.27 | 0.05 | 0.852 | O 79% |
| 73 | 8.65 to 8.98 | 0.28 | 0.05 | 0.848 | O 79% |
| 74 | 8.88 to 9.12 | 0.27 | 0.05 | 0.844 | O 80% |
| 75 | 8.97 to 9.33 | 0.34 | 0.06 | 0.840 | O 78% |
| 76 | 9.02 to 9.57 | 0.38 | 0.07 | 0.835 | O 79% |
| 77 | 9.25 to 9.78 | 0.38 | 0.07 | 0.830 | O 82% |
| 78 | 9.34 to 10.03 | 0.42 | 0.05 | 0.822 | O 82% |
| 79 | 9.65 to 10.34 | 0.48 | 0.05 | 0.810 | O 80% |
| 80 | 10.01 to 10.40 | 0.51 | 0.04 | 0.803 | O 80% |
| 81 | 21.50 to 21.65 | 0.36 | 0.00 | 0.403 | O 86% |
| 82 | 21.57 to 21.73 | 0.38 | 0.00 | 0.400 | O 86% |
| 83 | 21.70 to 21.79 | 0.38 | 0.00 | 0.397 | O 86% |
| 84 | 21.75 to 21.87 | 0.38 | 0.01 | 0.396 | O 87% |
| 85 | 21.83 to 21.96 | 0.36 | 0.01 | 0.393 | O 88% |
| 86 | 21.85 to 22.04 | 0.37 | 0.01 | 0.391 | O 88% |
| 87 | 21.96 to 22.15 | 0.37 | 0.01 | 0.389 | O 90% |
| 88 | 21.99 to 22.19 | 0.38 | 0.01 | 0.387 | O 89% |
| 89 | 22.01 to 22.35 | 0.37 | 0.01 | 0.384 | O 93% |
| 90 | 22.07 to 22.39 | 0.38 | 0.01 | 0.381 | O 93% |
| 91 | 22.17 to 22.43 | 0.39 | 0.01 | 0.379 | O 93% |
| 92 | 22.34 to 22.47 | 0.39 | 0.01 | 0.378 | O 94% |
| 93 | 22.37 to 22.57 | 0.40 | 0.01 | 0.376 | O 93% |
| 94 | 22.39 to 22.67 | 0.41 | 0.01 | 0.374 | O 92% |
| 95 | 22.77 to 23.09 | 0.39 | 0.01 | 0.362 | O 88% |
| 96 | 22.89 to 23.20 | 0.39 | 0.00 | 0.358 | O 87% |

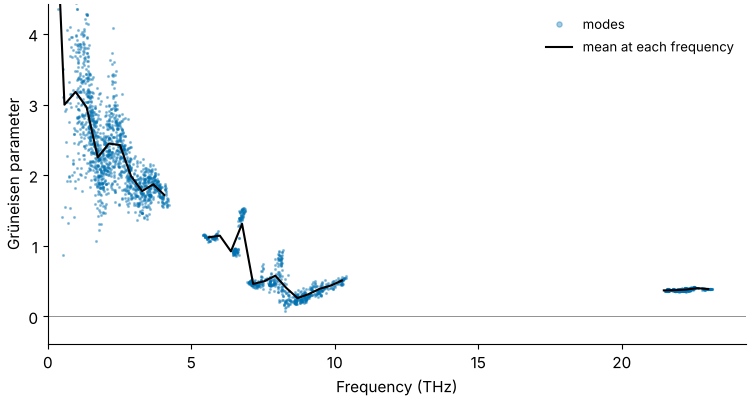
The volume Grüneisen parameters of 2,500 modes of F1 picked at random from the mesh, of which 10 lie outside the plot. A positive one softens as the crystal swells. Modes with a negative one hold 0.0% of the heat capacity at 300 K.

### Expansion to first order

Warming at a fixed cell builds up a thermal pressure, positive in compression, whose slope with temperature is Σ c·γᵢ/V over the modes, where c is a mode's heat capacity. Letting the cell yield turns that into α = S·Σ c·γ/V. At 300 K, Cv = 2.5655 k per atom and V = 22.278 Å³ per atom, so Cv/V = 1.5899 MPa/K.

| Direction | γ, weighted by heat capacity | Thermal pressure's slope (MPa/K) | α (10⁻⁶/K) |
| --- | --- | --- | --- |
| xx | 1.636 | 2.601 | 21.78 |
| yy | 1.633 | 2.596 | 21.43 |
| zz | 1.964 | 3.122 | 40.56 |
| yz | 0.201 | 0.319 | 39.35 |
| xz | 0.205 | 0.327 | 40.01 |
| xy | 0.161 | 0.256 | 33.15 |

The first three add up to a volume coefficient of 83.8×10⁻⁶/K, and the shears are engineering strains. The tensor's principal values are 5.0, 11.3, 67.5×10⁻⁶/K. Zero-point motion alone swells the static cell by 0.73% in volume. The heat capacity at constant pressure adds T·V·α·C·α, which is 0.1322 k per atom at 300 K.

| T (K) | γ = αBV/Cv | α along a (10⁻⁶/K) | along b | along c | α volume | Volume over the static one (%) | Cp (J/(K mol of atoms)) |
| --- | --- | --- | --- | --- | --- | --- | --- |
| 30 | 2.618 | 9.78 | 9.78 | 14.82 | 34.98 | 0.775 | 5.887 |
| 40 | 2.513 | 12.23 | 12.23 | 20.87 | 46.16 | 0.816 | 8.113 |
| 50 | 2.432 | 13.92 | 13.92 | 25.22 | 54.06 | 0.866 | 9.842 |
| 75 | 2.258 | 16.55 | 16.55 | 31.40 | 65.72 | 1.018 | 12.956 |
| 100 | 2.122 | 18.04 | 18.04 | 34.44 | 71.84 | 1.190 | 15.144 |
| 125 | 2.024 | 18.96 | 18.96 | 36.19 | 75.49 | 1.375 | 16.760 |
| 150 | 1.951 | 19.59 | 19.59 | 37.28 | 77.87 | 1.567 | 18.009 |
| 200 | 1.848 | 20.44 | 20.44 | 38.50 | 80.80 | 1.964 | 19.893 |
| 250 | 1.776 | 21.01 | 21.01 | 39.11 | 82.58 | 2.373 | 21.312 |
| 300 | 1.725 | 21.43 | 21.43 | 39.47 | 83.77 | 2.789 | 22.430 |
| 350 | 1.688 | 21.75 | 21.75 | 39.68 | 84.62 | 3.210 | 23.326 |
| 400 | 1.660 | 21.99 | 21.99 | 39.82 | 85.24 | 3.635 | 24.057 |
| 450 | 1.640 | 22.17 | 22.17 | 39.92 | 85.71 | 4.062 | 24.667 |

Under 30 K the mesh is too coarse for the few modes that count. By 500 K the strain from warming has passed 1.7% in the mean or 3% in one direction, and a theory of first order gives no value.

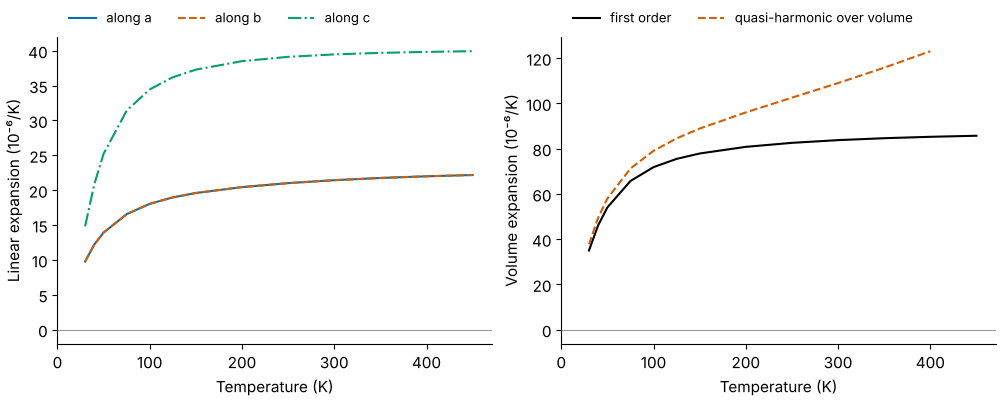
The coefficients of thermal expansion of F1, along the conventional cell's axes to first order (left) and of its volume (right). The first-order curves end before the strain from warming passes 1.7% in the mean or 3% in one direction. The quasi-harmonic curve ends where its least free energy leaves the volumes in the fit, or at 1,000 K.

### The quasi-harmonic approximation over volume

At each of these volumes the cell's shape and the atoms were relaxed in the static potential, and the phonons were calculated again. Energies are in meV per atom, the static one being measured from the static minimum.

| Change (%) | Volume (Å³/atom) | Static energy | Static pressure (GPa) | Lowest mode (THz) | Mean (THz) | Phonons' free energy at 0 K | 300 K | 600 K | 900 K | In the fit |
| --- | --- | --- | --- | --- | --- | --- | --- | --- | --- | --- |
| −3.5 | 21.498 | 2.99 | 1.273 | 0.10i | 7.345 | 45.57 | −14.38 | −148.30 | −320.35 | yes |
| −2.0 | 21.833 | 0.95 | 0.695 | 0.13i | 7.259 | 45.03 | −16.22 | −151.81 | −325.55 | yes |
| −1.0 | 22.055 | 0.23 | 0.337 | 0.15i | 7.204 | 44.69 | −17.45 | −154.15 | −329.02 | yes |
| 0.0 | 22.278 | 0.00 | 0.000 | 0.16i | 7.149 | 44.35 | −18.71 | −156.57 | −332.62 | yes |
| 1.0 | 22.501 | 0.22 | −0.317 | 0.17i | 7.096 | 44.02 | −19.98 | −159.01 | −336.25 | yes |
| 2.0 | 22.724 | 0.87 | −0.616 | 0.18i | 7.043 | 43.69 | −21.25 | −161.43 | −339.83 | yes |
| 3.5 | 23.058 | 2.60 | −1.031 | 0.22i | 6.967 | 43.22 | −23.15 | −165.07 | −345.23 | yes |
| 5.0 | 23.392 | 5.15 | −1.409 | 0.25i | 6.890 | 42.75 | −25.27 | −169.17 | −351.34 | yes |
| 7.0 | 23.838 | 9.70 | −1.856 | 0.49i | 6.794 | 42.15 | −27.89 | −174.10 | −358.56 | no |
| 9.5 | 24.395 | 17.03 | −2.343 | 0.76i | 6.675 | 41.42 | −30.85 | −179.44 | −366.15 | no |

Modes that are imaginary or under 0.1 THz are left out of the sums, and take their entropy with them. So the fit uses the longest run of volumes round the static one in which a real lowest mode keeps a third of its frequency, the share that is left out changes by under 0.05%, the cell relaxed, and the results lie on smooth curves.

The static energy is fitted by a third-order Birch–Murnaghan curve, which gives the calculated pressures within 0.01 GPa, and the phonons' free energy by a parabola, which misses it at 300 K by at most 0.069 meV per atom. Their sum F is least at the equilibrium volume. There B = V·∂²F/∂V², α = (∂s/∂V)/B with s the entropy, and Cp = Cv + T·V·B·α².

| T (K) | Volume (Å³/atom) | B (GPa) | α volume (10⁻⁶/K) | The same to first order | Cp (J/(K mol of atoms)) |
| --- | --- | --- | --- | --- | --- |
| 0 | 22.4444 | 31.9 | 0.0 | 0.0 | 0.000 |
| 50 | 22.4761 | 31.4 | 58.0 | 54.1 | 9.963 |
| 75 | 22.5130 | 31.0 | 71.2 | 65.7 | 13.052 |
| 100 | 22.5556 | 30.5 | 79.1 | 71.8 | 15.224 |
| 125 | 22.6015 | 30.0 | 84.5 | 75.5 | 16.833 |
| 150 | 22.6508 | 29.5 | 88.9 | 77.9 | 18.085 |
| 200 | 22.7559 | 28.5 | 96.0 | 80.8 | 20.001 |
| 250 | 22.8690 | 27.4 | 102.5 | 82.6 | 21.486 |
| 300 | 22.9902 | 26.4 | 109.0 | 83.8 | 22.705 |
| 350 | 23.1199 | 25.3 | 115.8 | 84.6 | 23.743 |
| 400 | 23.2582 | 24.2 | 123.1 | 85.2 | 24.666 |

By 450 K the least free energy has left the volumes in the fit, and no value is given.

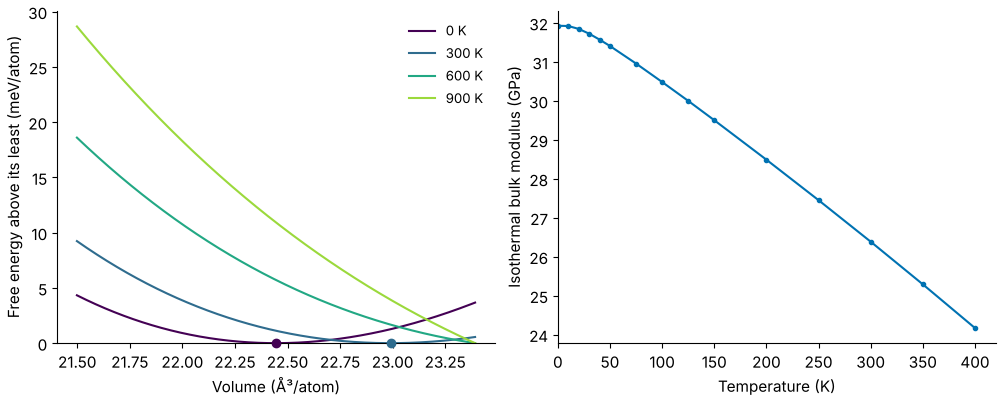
The fitted quasi-harmonic free energy of F1 against volume, each curve measured from its own lowest value, with a dot on each minimum that lies inside the range (left). The bulk modulus is the curvature at the minimum (right).

### Error bars

The first-order calculation was repeated with a supercell of 128 atoms, a mesh of 6×6×6 and strains of ±1.0%. Its lowest mode is 0.47i THz. At 300 K the two runs give the following.

| Run | α along a (10⁻⁶/K) | along b | along c | α volume | γ = αBV/Cv | Static B (GPa) | Cp (J/(K mol of atoms)) | Entropy (J/(K mol of atoms)) |
| --- | --- | --- | --- | --- | --- | --- | --- | --- |
| Main | 21.43 | 21.43 | 39.47 | 83.77 | 1.72 | 32.74 | 22.43 | 35.71 |
| Repeated | 23.20 | 23.20 | 37.23 | 84.47 | 1.74 | 32.75 | 22.33 | 35.72 |

The fit over volume was repeated without an outer volume.

| Fit | B (GPa) | α volume (10⁻⁶/K) |
| --- | --- | --- |
| All volumes | 26.38 | 109.01 |
| Without the smallest | 26.03 | 110.94 |
| Without the largest | 27.30 | 101.77 |

The potential was tested against r²SCAN+rVV10 in a cell of 32 atoms of F1, at rest and with every atom moved at random by about 0.06 Å along each axis, one way and then the opposite way. The part of the forces that changes sign is harmonic, and the part that keeps its sign is anharmonic.

| Part | DFT's rms force (eV/Å) | The potential's over DFT's, by least squares | Rms miss |
| --- | --- | --- | --- |
| Harmonic | 1.3937 | 0.99 | 2% |
| Anharmonic | 0.3666 | 0.99 | 2% |

Scaling each set of constants to match DFT gives a further row. The expansion goes as the cubic constants over the square of the harmonic ones, γ as their plain ratio, B as the harmonic ones, and the entropy as −1.5R times their logarithm.

| Value | Source | Arithmetic | Change |
| --- | --- | --- | --- |
| Volume expansion, first order (10⁻⁶/K) | supercell, mesh and strain | 84.47 − 83.77 | 0.70 |
| Volume expansion, first order (10⁻⁶/K) | the two theories | 109.01 − 83.77 | 25.24 |
| Volume expansion, first order (10⁻⁶/K) | the potential against DFT | 83.77 × (0.99²/0.99 − 1) | −0.84 |
| Volume expansion, quasi-harmonic over volume (10⁻⁶/K) | the two theories | 83.77 − 109.01 | −25.24 |
| Volume expansion, quasi-harmonic over volume (10⁻⁶/K) | the fit's range | 101.77 − 109.01 | −7.24 |
| Volume expansion, quasi-harmonic over volume (10⁻⁶/K) | the potential against DFT | 109.01 × (0.99²/0.99 − 1) | −1.09 |
| Grüneisen parameter, αBV/Cv | supercell, mesh and strain | 1.74 − 1.72 | 0.02 |
| Grüneisen parameter, αBV/Cv | the two theories | 25.24 × 0.0206, which is BV/Cv in 10⁶ K | 0.52 |
| Grüneisen parameter, αBV/Cv | the potential against DFT | 1.72 × (0.99/0.99 − 1) | 0.00 |
| Cp (J/(K mol of atoms)) | supercell, mesh and strain | 22.33 − 22.43 | −0.10 |
| Cp (J/(K mol of atoms)) | the expansion's bar | 2 × 25.26/83.77 × 1.10, which is Cp − Cv | 0.66 |
| Vibrational entropy (J/(K mol of atoms)) | supercell, mesh and strain | 35.72 − 35.71 | 0.01 |
| Vibrational entropy (J/(K mol of atoms)) | the potential against DFT | 1.5R × ln 0.99 | −0.13 |
| Static bulk modulus (GPa) | supercell, mesh and strain | 32.75 − 32.74 | 0.01 |
| Static bulk modulus (GPa) | the potential against DFT | 32.74 × (1/0.99 − 1) | 0.33 |
| Bulk modulus, quasi-harmonic over volume (GPa) | the fit's range | 27.30 − 26.38 | 0.92 |
| Bulk modulus, quasi-harmonic over volume (GPa) | the potential against DFT | 26.38 × (1/0.99 − 1) | 0.27 |

A value's bar is the root of the sum of the squares of its changes, and at least one in the last place that is printed.

## The polymorph's values

| At 300 K | Value | Error bar | The bar covers |
| --- | --- | --- | --- |
| Volume expansion, first order (10⁻⁶/K) | 83.8 | ±25.3 | supercell, mesh and strain; the two theories; the potential against DFT |
| Volume expansion, quasi-harmonic over volume (10⁻⁶/K) | 109.0 | ±26.3 | the two theories; the fit's range; the potential against DFT |
| Grüneisen parameter, αBV/Cv | 1.72 | ±0.52 | supercell, mesh and strain; the two theories; the potential against DFT |
| Cp (J/(K mol of atoms)) | 22.43 | ±0.67 | supercell, mesh and strain; the expansion's bar |
| Vibrational entropy (J/(K mol of atoms)) | 35.71 | ±0.13 | supercell, mesh and strain; the potential against DFT |
| Static bulk modulus (GPa) | 32.7 | ±0.3 | supercell, mesh and strain; the potential against DFT |
| Bulk modulus, quasi-harmonic over volume (GPa) | 26.4 | ±1.0 | the fit's range; the potential against DFT |
| Cp (J/(g K)) | 0.339 | ±0.010 | supercell, mesh and strain; the expansion's bar |
| Debye temperature of the hot limit, from the mean square frequency (K) | 630 | not calculated | nothing |

The linear expansion of F1 at 300 K, to first order and in 10⁻⁶/K, is:

| Run | Along a | Along b | Along c | Least principal value | Middle | Greatest |
| --- | --- | --- | --- | --- | --- | --- |
| Main | 21.4 | 21.4 | 39.5 | 5.0 | 11.3 | 67.5 |
| Repeated with other settings | 23.2 | 23.2 | 37.2 | 10.0 | 22.2 | 52.3 |

As a test, six supercells were drawn from the harmonic phonons' own distribution of displacements, with zero-point motion. This is the rms force that the harmonic constants miss in them, as a share of the whole, at the first of 100, 300 and 600 K where it passes 40%. A large share need not shift an element's mean frequency much.

| T (K) | All atoms of F1 | O | Na | Sb | Cs |
| --- | --- | --- | --- | --- | --- |
| 300 | 38% | 45% | 36% | 28% | 45% |
| 600 | 55% | 61% | 47% | 40% | 63% |

No bar covers anharmonicity beyond the quasi-harmonic level or the functional's error. The test against DFT enters only as overall ratios of the forces in a fixed cell, and strains nothing, so the potential's error can be far over these bars, most of all in the bulk modulus. With the force constants interpolated between the supercell's own wave vectors, F1 has imaginary modes down to 0.19i THz, which are left out of any sum that meets them. At q = (1/8, −1/8, 0) in the conventional cell's reciprocal axes, interpolation gives 0.19i THz, and a supercell that holds that wave vector gives 0.22 THz. So that mode is an artefact of the interpolation. In F1 55% of the rms force at 600 K isn't harmonic, so its values at that temperature and above are rough. For Cs in F1 45% of the rms force isn't harmonic at 300 K, so that element's motion is rough from there. No separate long-range electric term is added to the phonons, so the splitting of longitudinal from transverse optical modes is missing at Γ and rough near it. Values above room temperature assume that the phase survives.


The route over volume fits a parabola to the phonons' free energy and entropy. On the same volumes, other polynomials give:
| T (K) | Fit | Volume expansion (10⁻⁶/K) | Bulk modulus (GPa) |
| --- | --- | --- | --- |
| 300 | Parabola, as above | 109.0 | 26.4 |
| 300 | Cubic | 116.6 | 24.8 |
| 300 | Quartic | 120.4 | 23.5 |
So these quasi-harmonic values hang on the fit's order, which no bar covers. The higher orders also follow the noise more, so they
  don't replace the parabola's.